# The melt: density, structure, diffusion, conductivity and viscosity: K2Na5Li19Cu4Ag2Cl32, polymorph F2

The nominal charges in K2Na5Li19Cu4Ag2Cl32 are K +1, Na +1, Li +1, Cu +1, Ag +1 and Cl -1.

Classical molecular dynamics of the melt in a learned interatomic potential, with diffusion from mean squared displacements and viscosity from the Green–Kubo relation. A melt has no memory of a polymorph, so this holds for the composition. The box holds 256 atoms for 82 ps, so the melt cannot part into two liquids or lose a gas as a real one might, and diffusion in so small a box is somewhat too slow. The nuclei are classical, and the potential has no explicit electrons.

A box of 256 atoms was melted at 1080 K and drawn out into a cube. Copies were run at 1.05, 1.2 and 1.35 times 630 K, from which a slab of polymorph F2 showed signs of melting beside its melt in the runs on the crystal. The melting point may lie well below that. Each settled for 12 ps and was measured for 20 ps at zero pressure, and then ran for 50 ps at its mean volume with a weak thermostat. The time step was 2 fs.

A run is left out if it swelled to over 2.5 times the volume of the crystal at rest, as when something boils off, or if its volume drifted steadily by over 6% from the first three tenths of the measured stretch to the last three. So is any run hotter than one that swelled.

| T (K) | Volume over the crystal's | Drift (%) | Kept |
| --- | --- | --- | --- |
| 660 | 1.29 ± 0.01 | -1.5 | yes |
| 760 | 1.34 ± 0.02 | 1.2 | yes |
| 850 | 1.37 ± 0.02 | 2.9 | yes |

## Density and heat capacity

The enthalpy is measured from the crystal at rest, whose volume is 18.66 Å³ per atom. Errors are from five blocks, and are doubled, since a melt's blocks are correlated. The density is 1.66054 × 30.146/V, where 30.146 is the mean atomic mass.

| T set (K) | T found (K) | Enthalpy (meV/atom) | V (Å³/atom) | Density (g/cm³) |
| --- | --- | --- | --- | --- |
| 660 | 649 | 231.4 ± 3.0 | 24.11 ± 0.11 | 2.076 ± 0.009 |
| 760 | 765 | 274.5 ± 4.9 | 25.04 ± 0.30 | 1.999 ± 0.024 |
| 850 | 845 | 300.7 ± 10.0 | 25.56 ± 0.38 | 1.959 ± 0.029 |

A melt that is still settling, or boiling, shows a drift. These are successive tenths of each measured stretch, as the enthalpy and V.

| Tenth | 660 K | 760 K | 850 K |
| --- | --- | --- | --- |
| 1 | 233.0, 24.39 | 271.1, 25.28 | 296.5, 25.29 |
| 2 | 227.6, 24.07 | 278.5, 24.87 | 293.1, 24.99 |
| 3 | 236.5, 24.30 | 271.0, 24.62 | 281.7, 24.91 |
| 4 | 235.6, 23.92 | 267.8, 24.46 | 287.3, 25.26 |
| 5 | 234.2, 24.27 | 271.2, 24.75 | 304.3, 25.63 |
| 6 | 232.1, 24.12 | 265.9, 25.08 | 309.6, 25.96 |
| 7 | 229.4, 24.37 | 277.5, 25.62 | 313.0, 26.18 |
| 8 | 224.6, 23.85 | 282.3, 25.21 | 312.9, 25.91 |
| 9 | 227.8, 23.84 | 282.7, 25.21 | 297.9, 25.55 |
| 10 | 233.6, 23.99 | 277.0, 25.28 | 310.6, 25.90 |

A straight line's slope is Σ (T − T̄) y / Σ (T − T̄)², with the temperatures found, and its error is from the points' errors or their scatter, whichever is larger. With y = ln V the expansion is 5.81/19424 = 299 ± 75 × 10⁻⁶/K, and with y the enthalpy the heat capacity is 6888/19424 = 0.3546 meV/K per atom, or 4.12 ± 0.58 k.

## Structure

g(r) is the density of one element's atoms at a distance r from another's, over their mean density. It was gathered in steps of 0.05 Å, and is printed in steps of 0.1 Å from the first that isn't empty.

At 660 K:

| r (Å) | Na–Na | Na–Cu | Na–Li | Na–Ag | Na–K | Na–Cl | Cu–Cu | Cu–Li | Cu–Ag | Cu–K | Cu–Cl | Li–Li | Li–Ag | Li–K | Li–Cl | Ag–Ag | Ag–K | Ag–Cl | K–K | K–Cl | Cl–Cl |
| --- | --- | --- | --- | --- | --- | --- | --- | --- | --- | --- | --- | --- | --- | --- | --- | --- | --- | --- | --- | --- | --- |
| 1.85 | 0 | 0 | 0 | 0 | 0 | 0 | 0 | 0 | 0 | 0 | 0.01 | 0 | 0 | 0 | 0 | 0 | 0 | 0 | 0 | 0 | 0 |
| 1.95 | 0 | 0 | 0 | 0 | 0 | 0 | 0 | 0 | 0 | 0 | 0.10 | 0 | 0 | 0 | 0.06 | 0 | 0 | 0 | 0 | 0 | 0 |
| 2.05 | 0 | 0 | 0 | 0 | 0 | 0 | 0 | 0 | 0 | 0 | 1.69 | 0 | 0 | 0 | 0.67 | 0 | 0 | 0 | 0 | 0 | 0 |
| 2.15 | 0 | 0 | 0 | 0 | 0 | 0 | 0.06 | 0 | 0 | 0 | 5.19 | 0 | 0 | 0 | 2.69 | 0 | 0 | 0.01 | 0 | 0 | 0 |
| 2.25 | 0 | 0 | 0 | 0 | 0 | 0.03 | 0 | 0.02 | 0 | 0 | 5.37 | 0.01 | 0 | 0 | 4.77 | 0 | 0 | 0.37 | 0 | 0 | 0 |
| 2.35 | 0 | 0 | 0 | 0 | 0 | 0.32 | 0.11 | 0.03 | 0.05 | 0 | 3.87 | 0.01 | 0 | 0 | 5.30 | 0 | 0 | 1.80 | 0 | 0 | 0 |
| 2.45 | 0 | 0 | 0 | 0 | 0 | 1.24 | 0.35 | 0.03 | 0.20 | 0 | 2.34 | 0.04 | 0.01 | 0 | 4.25 | 0 | 0 | 3.78 | 0 | 0 | 0 |
| 2.55 | 0 | 0.02 | 0.01 | 0 | 0 | 2.72 | 0.70 | 0.22 | 0.38 | 0 | 1.41 | 0.10 | 0.06 | 0 | 2.80 | 0 | 0 | 4.13 | 0 | 0.01 | 0 |
| 2.65 | 0 | 0.05 | 0.01 | 0.07 | 0 | 3.63 | 1.18 | 0.33 | 1.13 | 0 | 1.03 | 0.23 | 0.10 | 0 | 1.89 | 0.18 | 0 | 3.54 | 0 | 0.12 | 0 |
| 2.75 | 0 | 0.19 | 0.06 | 0.03 | 0 | 3.96 | 1.01 | 0.54 | 1.27 | 0 | 0.69 | 0.33 | 0.20 | 0.01 | 1.25 | 0.81 | 0 | 2.69 | 0 | 0.73 | 0 |
| 2.85 | 0 | 0.38 | 0.12 | 0.12 | 0 | 3.31 | 0.83 | 0.81 | 1.70 | 0.15 | 0.59 | 0.71 | 0.34 | 0.01 | 0.83 | 0.75 | 0 | 1.86 | 0 | 1.59 | 0 |
| 2.95 | 0.02 | 0.61 | 0.23 | 0.31 | 0 | 2.47 | 1.59 | 0.90 | 1.77 | 0.11 | 0.50 | 0.89 | 0.54 | 0.04 | 0.62 | 1.27 | 0 | 1.38 | 0 | 2.51 | 0.01 |
| 3.05 | 0.19 | 0.79 | 0.43 | 0.37 | 0 | 1.86 | 1.42 | 1.16 | 2.05 | 0.23 | 0.51 | 1.10 | 0.76 | 0.07 | 0.49 | 2.51 | 0.13 | 0.97 | 0 | 2.98 | 0.07 |
| 3.15 | 0.18 | 1.18 | 0.76 | 0.69 | 0.03 | 1.35 | 1.21 | 1.17 | 1.12 | 0.40 | 0.50 | 1.39 | 0.97 | 0.17 | 0.41 | 1.11 | 0.18 | 0.83 | 0 | 3.32 | 0.23 |
| 3.25 | 0.26 | 1.15 | 1.01 | 0.79 | 0.07 | 1.12 | 1.16 | 1.46 | 1.80 | 0.70 | 0.50 | 1.45 | 1.06 | 0.24 | 0.38 | 0.93 | 0.41 | 0.67 | 0 | 2.88 | 0.58 |
| 3.35 | 0.35 | 1.57 | 1.25 | 0.92 | 0.17 | 0.82 | 0.87 | 1.52 | 1.48 | 1.07 | 0.50 | 1.62 | 1.29 | 0.49 | 0.36 | 1.41 | 0.88 | 0.65 | 0 | 2.32 | 1.05 |
| 3.45 | 0.63 | 1.74 | 1.38 | 1.11 | 0.17 | 0.71 | 1.32 | 1.55 | 1.68 | 1.19 | 0.57 | 1.75 | 1.52 | 0.60 | 0.36 | 1.45 | 0.62 | 0.57 | 0.10 | 1.74 | 1.57 |
| 3.55 | 0.69 | 1.70 | 1.64 | 1.50 | 0.43 | 0.65 | 0.68 | 1.52 | 1.20 | 1.60 | 0.54 | 1.67 | 1.49 | 1.06 | 0.36 | 1.86 | 1.11 | 0.58 | 0.10 | 1.47 | 2.08 |
| 3.65 | 0.82 | 1.76 | 1.67 | 1.46 | 0.48 | 0.57 | 0.81 | 1.45 | 1.06 | 2.06 | 0.54 | 1.73 | 1.41 | 1.23 | 0.40 | 2.12 | 1.66 | 0.57 | 0 | 1.27 | 2.35 |
| 3.75 | 1.23 | 1.69 | 1.70 | 1.35 | 0.52 | 0.52 | 1.27 | 1.30 | 1.27 | 2.12 | 0.56 | 1.67 | 1.36 | 1.36 | 0.43 | 1.75 | 1.40 | 0.67 | 0.18 | 0.99 | 2.44 |
| 3.85 | 1.15 | 1.85 | 1.73 | 1.51 | 0.89 | 0.48 | 1.01 | 1.37 | 1.36 | 1.78 | 0.66 | 1.67 | 1.33 | 1.39 | 0.47 | 1.66 | 2.86 | 0.53 | 0.42 | 0.90 | 2.44 |
| 3.95 | 1.28 | 1.55 | 1.70 | 1.62 | 1.30 | 0.48 | 1.06 | 1.30 | 1.50 | 2.09 | 0.71 | 1.60 | 1.17 | 1.52 | 0.56 | 1.58 | 1.50 | 0.55 | 0.78 | 0.68 | 2.29 |
| 4.05 | 1.33 | 1.57 | 1.57 | 1.56 | 1.38 | 0.51 | 1.10 | 1.15 | 0.97 | 2.04 | 0.70 | 1.42 | 1.32 | 1.61 | 0.59 | 2.02 | 2.59 | 0.60 | 0.67 | 0.67 | 2.06 |
| 4.15 | 1.73 | 1.52 | 1.52 | 1.51 | 1.44 | 0.49 | 0.80 | 1.13 | 1.21 | 1.90 | 0.78 | 1.38 | 1.25 | 1.63 | 0.65 | 1.21 | 2.10 | 0.58 | 0.43 | 0.61 | 1.85 |
| 4.25 | 1.13 | 1.35 | 1.61 | 1.74 | 1.88 | 0.57 | 0.90 | 1.08 | 1.12 | 2.02 | 0.82 | 1.34 | 1.28 | 1.56 | 0.71 | 1.29 | 2.82 | 0.72 | 0.95 | 0.52 | 1.60 |
| 4.35 | 1.71 | 1.43 | 1.44 | 1.57 | 1.48 | 0.53 | 0.92 | 1.03 | 1.44 | 1.82 | 0.81 | 1.23 | 1.01 | 1.51 | 0.79 | 1.29 | 1.92 | 0.75 | 0.65 | 0.60 | 1.38 |
| 4.45 | 1.30 | 1.34 | 1.42 | 1.28 | 1.69 | 0.57 | 0.91 | 0.93 | 1.05 | 1.82 | 0.94 | 1.20 | 1.12 | 1.38 | 0.84 | 0.93 | 1.98 | 0.75 | 1.06 | 0.54 | 1.15 |
| 4.55 | 1.04 | 1.24 | 1.36 | 1.35 | 1.72 | 0.62 | 0.98 | 0.85 | 0.95 | 1.46 | 0.93 | 1.07 | 1.02 | 1.49 | 0.91 | 2.02 | 1.93 | 0.74 | 1.48 | 0.46 | 0.94 |
| 4.65 | 1.27 | 1.15 | 1.30 | 1.22 | 1.66 | 0.71 | 0.94 | 0.84 | 0.85 | 1.68 | 1.04 | 1.02 | 0.94 | 1.29 | 1.00 | 1.31 | 1.82 | 0.84 | 1.08 | 0.58 | 0.83 |
| 4.75 | 1.04 | 1.17 | 1.16 | 1.26 | 1.44 | 0.75 | 0.80 | 0.77 | 0.80 | 1.66 | 1.03 | 0.89 | 0.96 | 1.18 | 1.05 | 1.09 | 1.87 | 0.83 | 1.04 | 0.56 | 0.73 |
| 4.85 | 0.96 | 1.06 | 1.15 | 1.10 | 1.46 | 0.85 | 0.68 | 0.80 | 0.77 | 1.64 | 1.10 | 0.82 | 0.89 | 1.13 | 1.10 | 0.99 | 2.27 | 0.86 | 1.00 | 0.61 | 0.70 |
| 4.95 | 1.07 | 1.03 | 1.09 | 0.93 | 1.51 | 0.92 | 0.60 | 0.70 | 0.89 | 1.53 | 1.16 | 0.72 | 0.85 | 1.18 | 1.15 | 1.35 | 1.68 | 0.92 | 1.65 | 0.63 | 0.63 |
| 5.05 | 1.05 | 1.08 | 0.99 | 1.01 | 1.46 | 0.93 | 0.83 | 0.68 | 0.83 | 1.48 | 1.22 | 0.68 | 0.78 | 1.06 | 1.21 | 0.77 | 1.69 | 1.02 | 1.20 | 0.69 | 0.57 |
| 5.15 | 0.96 | 0.82 | 0.87 | 0.98 | 1.17 | 1.05 | 0.86 | 0.68 | 0.81 | 1.28 | 1.21 | 0.66 | 0.74 | 0.97 | 1.25 | 1.20 | 1.21 | 1.08 | 0.93 | 0.81 | 0.58 |
| 5.25 | 0.91 | 0.78 | 0.89 | 0.94 | 1.18 | 1.12 | 0.69 | 0.72 | 0.63 | 1.05 | 1.27 | 0.65 | 0.79 | 1.12 | 1.29 | 0.85 | 1.25 | 1.09 | 0.98 | 0.79 | 0.57 |
| 5.35 | 0.84 | 0.69 | 0.79 | 1.04 | 1.31 | 1.15 | 0.85 | 0.74 | 0.93 | 1.09 | 1.24 | 0.64 | 0.71 | 0.97 | 1.33 | 0.86 | 1.44 | 1.18 | 1.41 | 0.89 | 0.58 |
| 5.45 | 0.83 | 0.89 | 0.71 | 0.72 | 1.21 | 1.19 | 0.97 | 0.75 | 0.71 | 1.23 | 1.25 | 0.65 | 0.68 | 0.91 | 1.34 | 0.91 | 1.33 | 1.18 | 1.04 | 0.93 | 0.57 |
| 5.55 | 0.87 | 0.80 | 0.70 | 0.77 | 1.32 | 1.25 | 0.88 | 0.76 | 0.79 | 0.98 | 1.25 | 0.68 | 0.72 | 0.84 | 1.35 | 0.64 | 1.20 | 1.22 | 0.76 | 1.05 | 0.60 |
| 5.65 | 0.78 | 0.65 | 0.66 | 0.98 | 1.08 | 1.26 | 0.78 | 0.82 | 0.68 | 0.88 | 1.21 | 0.78 | 0.80 | 0.77 | 1.33 | 0.69 | 0.87 | 1.22 | 1.27 | 1.01 | 0.63 |
| 5.75 | 0.75 | 0.74 | 0.67 | 0.68 | 1.29 | 1.29 | 0.77 | 0.86 | 0.67 | 0.95 | 1.20 | 0.77 | 0.76 | 0.78 | 1.31 | 0.74 | 1.02 | 1.22 | 0.78 | 1.17 | 0.67 |
| 5.85 | 0.82 | 0.86 | 0.73 | 0.71 | 1.06 | 1.28 | 0.89 | 0.89 | 0.80 | 0.89 | 1.14 | 0.82 | 0.74 | 0.77 | 1.29 | 1.00 | 1.06 | 1.30 | 0.79 | 1.21 | 0.72 |
| 5.95 | 0.76 | 0.78 | 0.72 | 0.71 | 1.11 | 1.30 | 1.01 | 0.96 | 0.98 | 0.82 | 1.13 | 0.91 | 0.79 | 0.77 | 1.22 | 0.69 | 0.99 | 1.23 | 0.73 | 1.23 | 0.79 |

At 760 K:

| r (Å) | Na–Na | Na–Cu | Na–Li | Na–Ag | Na–K | Na–Cl | Cu–Cu | Cu–Li | Cu–Ag | Cu–K | Cu–Cl | Li–Li | Li–Ag | Li–K | Li–Cl | Ag–Ag | Ag–K | Ag–Cl | K–K | K–Cl | Cl–Cl |
| --- | --- | --- | --- | --- | --- | --- | --- | --- | --- | --- | --- | --- | --- | --- | --- | --- | --- | --- | --- | --- | --- |
| 1.85 | 0 | 0 | 0 | 0 | 0 | 0 | 0 | 0 | 0 | 0 | 0 | 0 | 0 | 0 | 0.01 | 0 | 0 | 0 | 0 | 0 | 0 |
| 1.95 | 0 | 0 | 0 | 0 | 0 | 0 | 0 | 0 | 0 | 0 | 0.17 | 0 | 0 | 0 | 0.09 | 0 | 0 | 0 | 0 | 0 | 0 |
| 2.05 | 0 | 0 | 0 | 0 | 0 | 0 | 0 | 0 | 0 | 0 | 2.07 | 0 | 0 | 0 | 0.90 | 0 | 0 | 0 | 0 | 0 | 0 |
| 2.15 | 0 | 0 | 0 | 0 | 0 | 0 | 0 | 0 | 0 | 0 | 5.27 | 0 | 0 | 0 | 2.83 | 0 | 0 | 0.04 | 0 | 0 | 0 |
| 2.25 | 0 | 0 | 0 | 0 | 0 | 0.04 | 0 | 0.01 | 0 | 0 | 5.51 | 0 | 0 | 0 | 4.73 | 0 | 0 | 0.47 | 0 | 0 | 0 |
| 2.35 | 0 | 0 | 0 | 0 | 0 | 0.39 | 0.47 | 0.04 | 0.06 | 0 | 3.77 | 0.01 | 0.01 | 0 | 5.01 | 0 | 0 | 1.95 | 0 | 0 | 0 |
| 2.45 | 0 | 0 | 0 | 0 | 0 | 1.37 | 0.47 | 0.11 | 0.21 | 0 | 2.14 | 0.05 | 0.01 | 0 | 3.96 | 0 | 0 | 3.85 | 0 | 0 | 0 |
| 2.55 | 0 | 0.06 | 0.01 | 0 | 0 | 2.78 | 1.27 | 0.25 | 1.18 | 0 | 1.40 | 0.13 | 0.11 | 0 | 2.87 | 0.20 | 0 | 4.40 | 0 | 0.02 | 0 |
| 2.65 | 0.03 | 0.14 | 0.05 | 0.04 | 0 | 3.66 | 1.41 | 0.36 | 1.19 | 0 | 0.97 | 0.21 | 0.11 | 0 | 1.92 | 0.36 | 0 | 3.22 | 0 | 0.23 | 0 |
| 2.75 | 0 | 0.15 | 0.08 | 0 | 0 | 3.66 | 1.43 | 0.63 | 1.38 | 0 | 0.77 | 0.42 | 0.33 | 0 | 1.31 | 0.33 | 0 | 2.56 | 0 | 0.80 | 0 |
| 2.85 | 0.05 | 0.31 | 0.21 | 0.09 | 0 | 3.11 | 1.88 | 0.86 | 1.65 | 0.04 | 0.51 | 0.66 | 0.59 | 0.01 | 0.93 | 0.62 | 0 | 1.80 | 0 | 1.73 | 0 |
| 2.95 | 0.02 | 0.44 | 0.27 | 0.24 | 0 | 2.52 | 1.50 | 0.95 | 1.36 | 0.14 | 0.54 | 0.84 | 0.67 | 0.05 | 0.69 | 1.18 | 0 | 1.51 | 0 | 2.46 | 0.03 |
| 3.05 | 0.11 | 0.55 | 0.53 | 0.38 | 0 | 1.76 | 1.38 | 1.13 | 1.99 | 0.41 | 0.53 | 1.05 | 0.90 | 0.07 | 0.56 | 1.10 | 0.07 | 1.04 | 0 | 2.95 | 0.11 |
| 3.15 | 0.15 | 1.02 | 0.66 | 0.62 | 0.08 | 1.43 | 1.67 | 1.20 | 1.76 | 0.26 | 0.45 | 1.30 | 1.20 | 0.19 | 0.49 | 1.54 | 0.13 | 0.80 | 0 | 2.79 | 0.28 |
| 3.25 | 0.39 | 1.15 | 1.07 | 0.79 | 0.10 | 1.06 | 1.21 | 1.25 | 1.39 | 0.67 | 0.46 | 1.45 | 1.27 | 0.33 | 0.43 | 1.08 | 0.36 | 0.77 | 0 | 2.66 | 0.61 |
| 3.35 | 0.42 | 1.14 | 1.16 | 0.84 | 0.09 | 0.93 | 1.02 | 1.44 | 1.50 | 0.71 | 0.53 | 1.53 | 1.44 | 0.51 | 0.40 | 1.02 | 0.80 | 0.63 | 0 | 2.15 | 1.06 |
| 3.45 | 0.70 | 1.42 | 1.50 | 1.01 | 0.28 | 0.77 | 1.26 | 1.37 | 1.20 | 1.58 | 0.56 | 1.56 | 1.40 | 0.75 | 0.38 | 1.72 | 0.38 | 0.67 | 0.22 | 1.79 | 1.51 |
| 3.55 | 0.74 | 1.43 | 1.56 | 1.14 | 0.47 | 0.70 | 1.29 | 1.52 | 1.57 | 1.27 | 0.57 | 1.60 | 1.60 | 0.90 | 0.39 | 1.11 | 0.50 | 0.63 | 0 | 1.48 | 1.96 |
| 3.65 | 1.21 | 1.40 | 1.71 | 1.76 | 0.61 | 0.57 | 1.10 | 1.44 | 1.47 | 1.65 | 0.59 | 1.62 | 1.53 | 1.18 | 0.42 | 1.25 | 0.43 | 0.57 | 0.28 | 1.22 | 2.19 |
| 3.75 | 1.02 | 1.48 | 1.63 | 1.20 | 0.58 | 0.57 | 0.89 | 1.27 | 1.52 | 2.20 | 0.62 | 1.55 | 1.67 | 1.28 | 0.44 | 1.28 | 0.91 | 0.60 | 0.27 | 1.04 | 2.35 |
| 3.85 | 1.36 | 1.42 | 1.67 | 1.46 | 0.75 | 0.53 | 1.07 | 1.33 | 1.25 | 1.66 | 0.69 | 1.57 | 1.75 | 1.48 | 0.49 | 0.86 | 0.95 | 0.61 | 0.43 | 0.84 | 2.29 |
| 3.95 | 1.37 | 1.40 | 1.58 | 1.60 | 1.28 | 0.52 | 0.88 | 1.34 | 1.43 | 2.02 | 0.74 | 1.49 | 1.65 | 1.71 | 0.51 | 1.55 | 0.90 | 0.68 | 0.74 | 0.74 | 2.15 |
| 4.05 | 1.21 | 1.31 | 1.59 | 1.64 | 1.29 | 0.51 | 1.26 | 1.22 | 1.07 | 2.31 | 0.78 | 1.43 | 1.37 | 1.70 | 0.58 | 1.56 | 1.33 | 0.70 | 0.93 | 0.69 | 2.01 |
| 4.15 | 1.36 | 1.43 | 1.63 | 1.42 | 1.45 | 0.51 | 0.80 | 1.17 | 1.28 | 2.03 | 0.73 | 1.41 | 1.34 | 1.60 | 0.63 | 1.04 | 0.96 | 0.66 | 0.67 | 0.65 | 1.83 |
| 4.25 | 1.43 | 1.25 | 1.50 | 1.55 | 1.55 | 0.57 | 0.69 | 1.18 | 0.88 | 2.11 | 0.86 | 1.28 | 1.38 | 1.58 | 0.71 | 0.84 | 1.20 | 0.73 | 1.20 | 0.61 | 1.62 |
| 4.35 | 1.62 | 1.15 | 1.43 | 1.24 | 1.75 | 0.55 | 0.86 | 1.05 | 0.99 | 1.94 | 0.88 | 1.23 | 1.37 | 1.48 | 0.77 | 0.94 | 0.81 | 0.73 | 1.83 | 0.58 | 1.43 |
| 4.45 | 1.35 | 1.22 | 1.35 | 1.21 | 1.53 | 0.61 | 0.72 | 0.99 | 0.96 | 1.43 | 0.89 | 1.15 | 1.27 | 1.44 | 0.79 | 0.64 | 1.25 | 0.75 | 1.04 | 0.61 | 1.20 |
| 4.55 | 1.38 | 1.11 | 1.31 | 1.18 | 1.39 | 0.67 | 0.77 | 0.98 | 1.12 | 1.74 | 0.99 | 1.07 | 1.14 | 1.49 | 0.89 | 1.17 | 0.83 | 0.81 | 1.17 | 0.67 | 1.07 |
| 4.65 | 1.35 | 1.06 | 1.31 | 1.31 | 1.31 | 0.65 | 0.72 | 0.83 | 0.87 | 1.84 | 0.99 | 0.95 | 1.13 | 1.41 | 0.95 | 1.06 | 0.74 | 0.90 | 1.49 | 0.61 | 0.92 |
| 4.75 | 1.14 | 1.07 | 1.23 | 1.11 | 1.39 | 0.73 | 0.99 | 0.87 | 0.86 | 1.51 | 1.05 | 0.88 | 1.03 | 1.32 | 1.01 | 0.90 | 1.07 | 0.84 | 0.96 | 0.65 | 0.81 |
| 4.85 | 1.25 | 1.11 | 1.19 | 1.13 | 1.54 | 0.84 | 0.83 | 0.79 | 0.95 | 1.53 | 1.02 | 0.78 | 0.91 | 1.35 | 1.05 | 0.65 | 0.89 | 0.89 | 1.03 | 0.67 | 0.73 |
| 4.95 | 1.22 | 0.87 | 1.11 | 1.33 | 1.27 | 0.86 | 0.77 | 0.74 | 0.86 | 1.43 | 1.12 | 0.79 | 0.96 | 1.26 | 1.14 | 0.94 | 0.83 | 1.08 | 1.67 | 0.66 | 0.69 |
| 5.05 | 1.21 | 0.96 | 1.05 | 1.31 | 1.24 | 0.94 | 0.71 | 0.75 | 0.72 | 1.27 | 1.17 | 0.73 | 0.78 | 1.18 | 1.20 | 0.60 | 0.92 | 1.05 | 1.35 | 0.71 | 0.64 |
| 5.15 | 1.17 | 0.85 | 0.91 | 1.14 | 1.27 | 0.98 | 0.70 | 0.74 | 0.72 | 0.99 | 1.19 | 0.70 | 0.88 | 1.19 | 1.23 | 0.43 | 0.67 | 1.13 | 1.63 | 0.81 | 0.62 |
| 5.25 | 1.13 | 0.83 | 0.90 | 1.01 | 1.16 | 1.06 | 0.80 | 0.71 | 0.77 | 1.18 | 1.23 | 0.68 | 0.77 | 1.14 | 1.26 | 0.97 | 0.95 | 1.08 | 1.44 | 0.79 | 0.63 |
| 5.35 | 1.08 | 0.93 | 0.78 | 0.94 | 1.04 | 1.11 | 0.85 | 0.79 | 0.75 | 1.10 | 1.26 | 0.68 | 0.84 | 1.17 | 1.29 | 0.76 | 0.89 | 1.14 | 0.89 | 0.83 | 0.58 |
| 5.45 | 0.96 | 0.76 | 0.74 | 0.94 | 0.94 | 1.21 | 0.67 | 0.74 | 0.62 | 1.15 | 1.29 | 0.68 | 0.76 | 1.05 | 1.33 | 0.82 | 0.96 | 1.24 | 0.69 | 0.91 | 0.62 |
| 5.55 | 1.05 | 0.81 | 0.71 | 0.94 | 0.91 | 1.19 | 0.77 | 0.84 | 0.74 | 0.95 | 1.26 | 0.72 | 0.80 | 0.91 | 1.35 | 0.66 | 0.85 | 1.23 | 1.28 | 0.99 | 0.65 |
| 5.65 | 0.83 | 0.97 | 0.72 | 0.90 | 0.95 | 1.31 | 0.92 | 0.91 | 0.81 | 1.00 | 1.26 | 0.73 | 0.91 | 0.85 | 1.33 | 0.36 | 0.60 | 1.24 | 1.04 | 1.02 | 0.65 |
| 5.75 | 0.80 | 0.83 | 0.67 | 0.88 | 0.76 | 1.27 | 0.97 | 0.88 | 0.82 | 0.95 | 1.18 | 0.77 | 0.84 | 0.89 | 1.30 | 0.54 | 0.93 | 1.29 | 0.73 | 1.10 | 0.67 |
| 5.85 | 0.74 | 0.77 | 0.68 | 0.66 | 0.91 | 1.29 | 0.60 | 0.91 | 0.78 | 1.01 | 1.11 | 0.79 | 0.89 | 0.75 | 1.29 | 0.71 | 0.65 | 1.28 | 1.04 | 1.18 | 0.72 |
| 5.95 | 0.91 | 0.88 | 0.71 | 0.75 | 0.84 | 1.29 | 0.92 | 0.95 | 0.73 | 0.98 | 1.09 | 0.87 | 0.91 | 0.82 | 1.20 | 0.76 | 0.67 | 1.18 | 0.97 | 1.21 | 0.75 |

At 850 K:

| r (Å) | Na–Na | Na–Cu | Na–Li | Na–Ag | Na–K | Na–Cl | Cu–Cu | Cu–Li | Cu–Ag | Cu–K | Cu–Cl | Li–Li | Li–Ag | Li–K | Li–Cl | Ag–Ag | Ag–K | Ag–Cl | K–K | K–Cl | Cl–Cl |
| --- | --- | --- | --- | --- | --- | --- | --- | --- | --- | --- | --- | --- | --- | --- | --- | --- | --- | --- | --- | --- | --- |
| 1.85 | 0 | 0 | 0 | 0 | 0 | 0 | 0 | 0 | 0 | 0 | 0 | 0 | 0 | 0 | 0.01 | 0 | 0 | 0 | 0 | 0 | 0 |
| 1.95 | 0 | 0 | 0 | 0 | 0 | 0 | 0 | 0 | 0 | 0 | 0.25 | 0 | 0 | 0 | 0.16 | 0 | 0 | 0 | 0 | 0 | 0 |
| 2.05 | 0 | 0 | 0 | 0 | 0 | 0 | 0 | 0 | 0 | 0 | 2.34 | 0 | 0 | 0 | 1.09 | 0 | 0 | 0.01 | 0 | 0 | 0 |
| 2.15 | 0 | 0 | 0 | 0 | 0 | 0 | 0 | 0 | 0 | 0 | 5.43 | 0.01 | 0 | 0 | 2.98 | 0 | 0 | 0.03 | 0 | 0 | 0 |
| 2.25 | 0 | 0 | 0.01 | 0 | 0 | 0.07 | 0.19 | 0.01 | 0 | 0 | 5.18 | 0 | 0 | 0 | 4.54 | 0 | 0 | 0.55 | 0 | 0 | 0 |
| 2.35 | 0 | 0 | 0.01 | 0 | 0 | 0.55 | 0.29 | 0.04 | 0.12 | 0 | 3.65 | 0.01 | 0.01 | 0 | 4.69 | 0 | 0 | 2.13 | 0 | 0 | 0 |
| 2.45 | 0 | 0.02 | 0.01 | 0 | 0 | 1.65 | 0.38 | 0.16 | 0.16 | 0 | 2.27 | 0.06 | 0.03 | 0 | 3.97 | 0 | 0 | 3.93 | 0 | 0 | 0 |
| 2.55 | 0 | 0.06 | 0.03 | 0 | 0 | 2.92 | 1.00 | 0.32 | 0.54 | 0 | 1.34 | 0.15 | 0.06 | 0 | 2.81 | 0 | 0 | 3.99 | 0 | 0.03 | 0 |
| 2.65 | 0 | 0.11 | 0.04 | 0.04 | 0 | 3.50 | 1.29 | 0.45 | 1.48 | 0 | 0.86 | 0.29 | 0.14 | 0 | 1.91 | 0.18 | 0 | 3.23 | 0 | 0.24 | 0 |
| 2.75 | 0.03 | 0.19 | 0.07 | 0 | 0 | 3.37 | 1.25 | 0.68 | 1.68 | 0.04 | 0.76 | 0.48 | 0.29 | 0.01 | 1.31 | 0.68 | 0 | 2.57 | 0 | 0.83 | 0 |
| 2.85 | 0.05 | 0.27 | 0.22 | 0.06 | 0 | 2.92 | 1.73 | 0.74 | 2.49 | 0.12 | 0.62 | 0.64 | 0.49 | 0.03 | 0.98 | 0.80 | 0.16 | 1.76 | 0 | 1.60 | 0.01 |
| 2.95 | 0.02 | 0.72 | 0.37 | 0.15 | 0 | 2.44 | 0.97 | 1.05 | 1.83 | 0.19 | 0.58 | 0.86 | 0.57 | 0.06 | 0.74 | 1.05 | 0.15 | 1.29 | 0 | 2.44 | 0.05 |
| 3.05 | 0.11 | 0.87 | 0.43 | 0.36 | 0.03 | 1.80 | 1.54 | 1.19 | 1.61 | 0.42 | 0.56 | 1.06 | 0.83 | 0.13 | 0.58 | 1.40 | 0.28 | 1.04 | 0 | 2.90 | 0.13 |
| 3.15 | 0.17 | 1.12 | 0.75 | 0.70 | 0.05 | 1.44 | 1.12 | 1.41 | 1.87 | 0.46 | 0.51 | 1.30 | 1.04 | 0.27 | 0.52 | 0.40 | 0.32 | 0.95 | 0 | 2.88 | 0.33 |
| 3.25 | 0.37 | 1.03 | 0.91 | 0.67 | 0.15 | 1.11 | 1.29 | 1.38 | 1.55 | 0.92 | 0.57 | 1.39 | 1.19 | 0.41 | 0.45 | 1.48 | 0.43 | 0.84 | 0 | 2.45 | 0.65 |
| 3.35 | 0.59 | 1.28 | 1.19 | 0.79 | 0.16 | 0.94 | 1.16 | 1.40 | 2.11 | 1.10 | 0.47 | 1.48 | 1.31 | 0.63 | 0.41 | 1.16 | 0.64 | 0.69 | 0.11 | 2.25 | 1.09 |
| 3.45 | 0.84 | 1.47 | 1.33 | 1.27 | 0.13 | 0.76 | 1.20 | 1.38 | 1.21 | 1.21 | 0.58 | 1.51 | 1.38 | 0.83 | 0.41 | 1.09 | 0.81 | 0.66 | 0 | 1.90 | 1.50 |
| 3.55 | 0.99 | 1.59 | 1.44 | 1.69 | 0.31 | 0.69 | 1.11 | 1.34 | 1.57 | 1.60 | 0.55 | 1.58 | 1.40 | 0.93 | 0.41 | 0.82 | 0.88 | 0.64 | 0 | 1.51 | 1.87 |
| 3.65 | 1.14 | 1.28 | 1.51 | 1.41 | 0.49 | 0.66 | 1.03 | 1.30 | 1.54 | 1.64 | 0.58 | 1.59 | 1.48 | 1.18 | 0.44 | 0.98 | 1.12 | 0.60 | 0.20 | 1.13 | 2.11 |
| 3.75 | 1.20 | 1.55 | 1.64 | 1.67 | 0.59 | 0.55 | 1.02 | 1.38 | 1.46 | 1.55 | 0.59 | 1.58 | 1.41 | 1.35 | 0.47 | 0.37 | 0.83 | 0.57 | 0.28 | 1.05 | 2.19 |
| 3.85 | 1.04 | 1.62 | 1.63 | 1.51 | 0.82 | 0.56 | 0.99 | 1.26 | 1.30 | 1.56 | 0.69 | 1.47 | 1.50 | 1.49 | 0.50 | 0.79 | 1.50 | 0.59 | 0.79 | 0.93 | 2.18 |
| 3.95 | 1.43 | 1.69 | 1.62 | 1.57 | 0.90 | 0.56 | 0.86 | 1.23 | 1.21 | 1.88 | 0.71 | 1.55 | 1.40 | 1.68 | 0.54 | 1.09 | 1.66 | 0.66 | 0.84 | 0.80 | 2.09 |
| 4.05 | 1.52 | 1.39 | 1.65 | 2.08 | 1.10 | 0.51 | 1.07 | 1.17 | 1.23 | 1.92 | 0.69 | 1.42 | 1.36 | 1.52 | 0.59 | 0.87 | 1.23 | 0.64 | 0.79 | 0.72 | 1.98 |
| 4.15 | 1.58 | 1.39 | 1.54 | 1.50 | 1.04 | 0.56 | 0.77 | 1.13 | 1.12 | 1.59 | 0.76 | 1.42 | 1.25 | 1.42 | 0.65 | 0.83 | 1.59 | 0.66 | 0.45 | 0.71 | 1.84 |
| 4.25 | 1.59 | 1.18 | 1.48 | 1.65 | 1.18 | 0.55 | 0.85 | 1.10 | 1.16 | 1.53 | 0.81 | 1.35 | 1.21 | 1.54 | 0.68 | 0.72 | 1.55 | 0.70 | 1.01 | 0.66 | 1.63 |
| 4.35 | 1.30 | 1.20 | 1.43 | 1.34 | 1.42 | 0.57 | 0.79 | 1.09 | 0.93 | 1.77 | 0.87 | 1.26 | 1.23 | 1.56 | 0.74 | 0.83 | 1.44 | 0.69 | 1.17 | 0.62 | 1.43 |
| 4.45 | 1.53 | 1.37 | 1.33 | 1.33 | 1.30 | 0.66 | 0.71 | 1.03 | 1.27 | 1.66 | 0.92 | 1.13 | 1.22 | 1.49 | 0.80 | 0.59 | 1.90 | 0.77 | 1.45 | 0.62 | 1.23 |
| 4.55 | 1.29 | 1.06 | 1.37 | 1.51 | 1.37 | 0.65 | 0.76 | 0.91 | 0.83 | 1.65 | 0.98 | 1.08 | 1.27 | 1.47 | 0.88 | 0.69 | 1.42 | 0.75 | 1.32 | 0.60 | 1.07 |
| 4.65 | 1.50 | 1.04 | 1.25 | 1.35 | 1.29 | 0.74 | 0.74 | 0.85 | 1.05 | 1.51 | 1.02 | 1.01 | 1.10 | 1.36 | 0.93 | 1.03 | 1.29 | 0.84 | 1.44 | 0.61 | 0.94 |
| 4.75 | 1.48 | 1.11 | 1.20 | 1.18 | 1.22 | 0.78 | 0.77 | 0.86 | 1.02 | 1.67 | 1.07 | 0.95 | 0.94 | 1.29 | 0.99 | 0.75 | 0.92 | 0.90 | 1.50 | 0.53 | 0.85 |
| 4.85 | 1.16 | 1.03 | 1.13 | 1.33 | 1.36 | 0.77 | 0.61 | 0.81 | 0.84 | 1.35 | 1.07 | 0.86 | 1.02 | 1.28 | 1.07 | 0.33 | 1.06 | 0.92 | 1.44 | 0.63 | 0.81 |
| 4.95 | 1.20 | 0.73 | 1.08 | 1.24 | 1.14 | 0.84 | 0.73 | 0.76 | 0.92 | 1.41 | 1.09 | 0.79 | 1.00 | 1.19 | 1.13 | 0.69 | 0.88 | 0.94 | 1.27 | 0.68 | 0.73 |
| 5.05 | 1.13 | 0.91 | 0.98 | 1.04 | 1.30 | 0.88 | 0.80 | 0.79 | 0.61 | 1.30 | 1.15 | 0.71 | 0.82 | 1.14 | 1.17 | 0.61 | 1.23 | 1.01 | 0.71 | 0.67 | 0.69 |
| 5.15 | 1.05 | 0.79 | 0.97 | 0.97 | 1.27 | 1.01 | 0.75 | 0.73 | 0.85 | 1.23 | 1.17 | 0.73 | 0.83 | 1.26 | 1.21 | 0.78 | 0.95 | 1.11 | 1.23 | 0.75 | 0.66 |
| 5.25 | 1.14 | 0.96 | 0.87 | 1.15 | 1.00 | 1.02 | 0.74 | 0.76 | 0.77 | 1.35 | 1.24 | 0.69 | 0.84 | 1.13 | 1.27 | 0.80 | 1.01 | 1.11 | 1.04 | 0.83 | 0.63 |
| 5.35 | 1.12 | 0.86 | 0.86 | 1.05 | 1.10 | 1.14 | 0.81 | 0.77 | 0.81 | 1.25 | 1.21 | 0.70 | 0.80 | 1.12 | 1.29 | 0.68 | 1.02 | 1.16 | 1.45 | 0.88 | 0.65 |
| 5.45 | 0.88 | 0.80 | 0.81 | 0.89 | 1.01 | 1.14 | 0.64 | 0.80 | 0.94 | 1.15 | 1.29 | 0.65 | 0.77 | 0.95 | 1.30 | 0.66 | 0.99 | 1.13 | 1.09 | 0.94 | 0.65 |
| 5.55 | 0.85 | 0.70 | 0.79 | 1.06 | 1.12 | 1.23 | 0.81 | 0.82 | 0.78 | 1.02 | 1.24 | 0.73 | 0.79 | 0.99 | 1.31 | 0.93 | 0.76 | 1.27 | 0.63 | 0.99 | 0.65 |
| 5.65 | 0.86 | 0.78 | 0.72 | 0.99 | 1.04 | 1.26 | 0.70 | 0.87 | 0.86 | 0.95 | 1.23 | 0.73 | 0.79 | 0.97 | 1.31 | 0.57 | 0.86 | 1.24 | 1.06 | 1.07 | 0.66 |
| 5.75 | 0.81 | 0.75 | 0.75 | 0.97 | 0.90 | 1.28 | 0.99 | 0.89 | 0.84 | 1.00 | 1.17 | 0.80 | 0.73 | 0.90 | 1.28 | 0.83 | 0.81 | 1.22 | 1.03 | 1.06 | 0.68 |
| 5.85 | 0.83 | 0.85 | 0.78 | 0.83 | 0.91 | 1.29 | 0.84 | 0.91 | 0.79 | 0.84 | 1.14 | 0.86 | 0.78 | 0.81 | 1.25 | 0.72 | 0.91 | 1.19 | 0.91 | 1.15 | 0.73 |
| 5.95 | 0.85 | 0.79 | 0.74 | 0.87 | 1.07 | 1.29 | 0.98 | 0.95 | 0.89 | 0.98 | 1.05 | 0.85 | 0.88 | 0.86 | 1.20 | 0.55 | 0.94 | 1.23 | 0.96 | 1.23 | 0.76 |

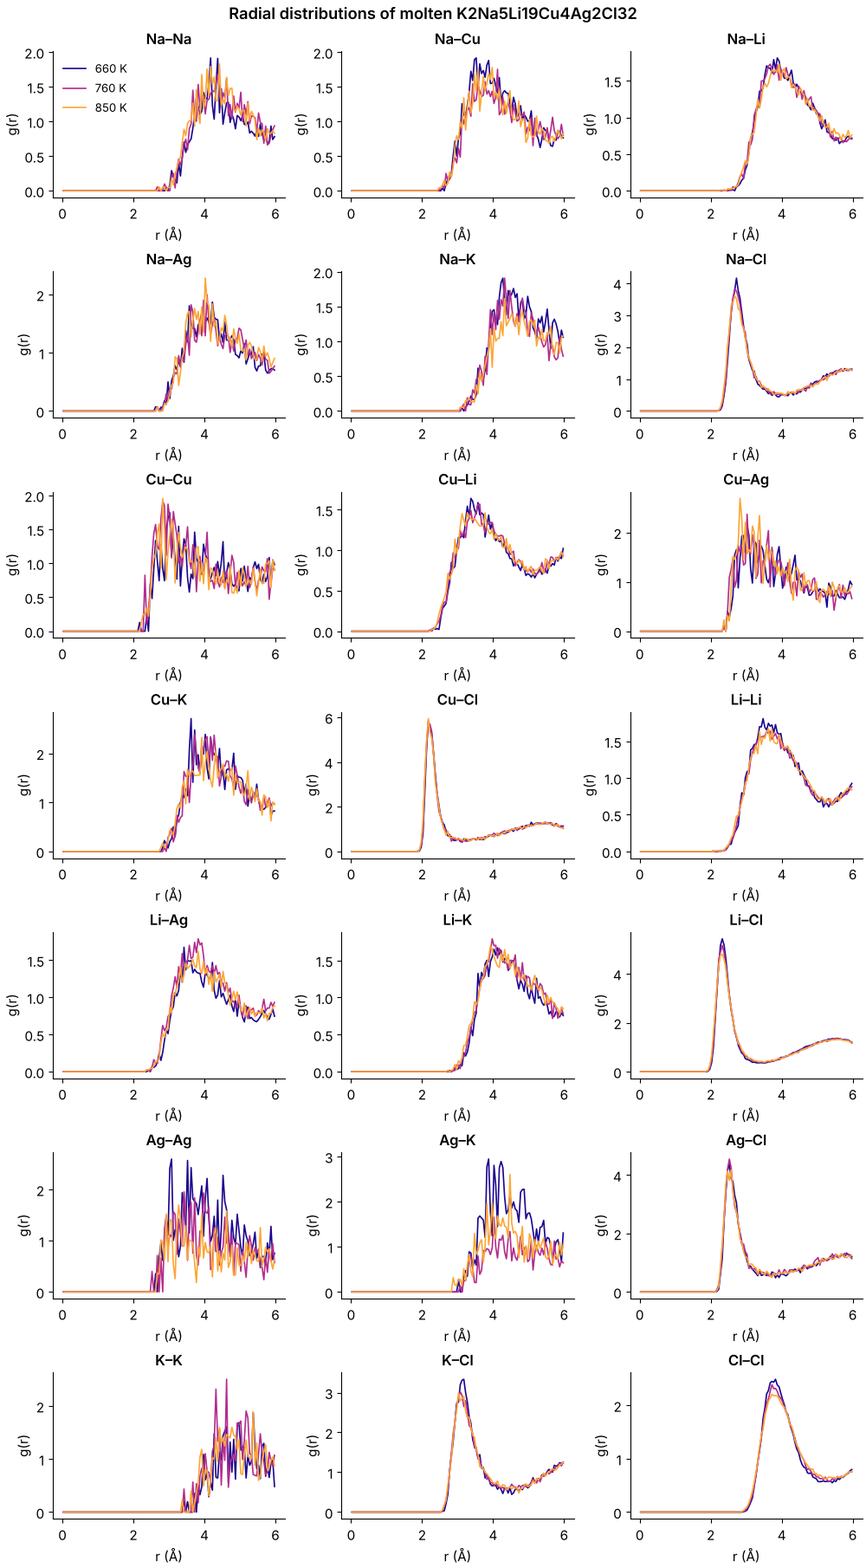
The radial distribution of each pair of elements in molten K2Na5Li19Cu4Ag2Cl32, at 660, 760 and 850 K.

The number of neighbours is the integral of 4πr²ρ g(r) out to the minimum after the first peak, on the finer steps. A peak under 0.8 doesn't count, and a pair is left out unless g(r), smoothed, then falls to under 1 and under 0.6 of the peak within the range gathered.

| T (K) | Pair | Peak (Å) | Height | Minimum (Å) | Of the second round the first | Of the first round the second |
| --- | --- | --- | --- | --- | --- | --- |
| 660 | Na–Na | 4.17 | 1.9 | 5.80 | 2.22 | 2.22 |
| 760 | Na–Na | 4.38 | 1.7 | 5.80 | 2.38 | 2.38 |
| 850 | Na–Na | 4.17 | 1.8 | 5.75 | 2.32 | 2.32 |
| 660 | Na–Cu | 3.53 | 1.9 | 5.70 | 2.02 | 2.52 |
| 760 | Na–Cu | 3.78 | 1.6 | 5.50 | 1.62 | 2.03 |
| 850 | Na–Cu | 3.98 | 1.8 | 5.60 | 1.70 | 2.12 |
| 660 | Na–Li | 3.88 | 1.8 | 5.70 | 9.39 | 2.47 |
| 760 | Na–Li | 3.68 | 1.7 | 5.80 | 9.45 | 2.49 |
| 850 | Na–Li | 3.93 | 1.7 | 5.70 | 8.86 | 2.33 |
| 660 | Na–Ag | 3.58 | 1.8 | 5.85 | 1.04 | 2.60 |
| 760 | Na–K | 4.33 | 1.9 | 5.80 | 0.93 | 2.32 |
| 660 | Na–Cl | 2.73 | 4.2 | 3.95 | 5.85 | 0.91 |
| 760 | Na–Cl | 2.68 | 3.8 | 4.10 | 6.01 | 0.94 |
| 850 | Na–Cl | 2.68 | 3.6 | 4.10 | 5.91 | 0.92 |
| 660 | Cu–Cu | 3.03 | 1.7 | 3.60 | 0.38 | 0.38 |
| 760 | Cu–Cu | 2.83 | 1.9 | 5.10 | 1.23 | 1.23 |
| 850 | Cu–Cu | 2.83 | 2.0 | 4.85 | 0.98 | 0.98 |
| 660 | Cu–Li | 3.38 | 1.6 | 5.15 | 6.26 | 1.32 |
| 760 | Cu–Li | 3.62 | 1.6 | 5.25 | 6.46 | 1.36 |
| 850 | Cu–Li | 3.28 | 1.5 | 5.20 | 6.18 | 1.30 |
| 660 | Cu–Ag | 3.03 | 2.1 | 5.30 | 0.80 | 1.59 |
| 760 | Cu–Ag | 3.03 | 2.4 | 5.50 | 0.84 | 1.67 |
| 850 | Cu–Ag | 2.83 | 2.7 | 5.05 | 0.72 | 1.44 |
| 760 | Cu–K | 4.08 | 2.3 | 5.65 | 1.14 | 2.27 |
| 660 | Cu–Cl | 2.18 | 5.8 | 3.15 | 3.43 | 0.43 |
| 760 | Cu–Cl | 2.18 | 5.8 | 3.20 | 3.39 | 0.42 |
| 850 | Cu–Cl | 2.18 | 5.9 | 3.35 | 3.58 | 0.45 |
| 660 | Li–Li | 3.48 | 1.8 | 5.35 | 7.66 | 7.66 |
| 760 | Li–Li | 3.68 | 1.6 | 5.40 | 7.37 | 7.37 |
| 850 | Li–Li | 3.62 | 1.7 | 5.45 | 7.45 | 7.45 |
| 660 | Li–Ag | 3.43 | 1.7 | 5.45 | 0.76 | 7.26 |
| 760 | Li–Ag | 3.83 | 1.8 | 5.50 | 0.86 | 8.14 |
| 850 | Li–Ag | 3.83 | 1.6 | 5.80 | 0.91 | 8.68 |
| 660 | Li–K | 4.12 | 1.7 | 5.70 | 0.94 | 8.97 |
| 660 | Li–Cl | 2.33 | 5.4 | 3.50 | 4.39 | 2.61 |
| 760 | Li–Cl | 2.33 | 5.2 | 3.50 | 4.31 | 2.56 |
| 850 | Li–Cl | 2.33 | 4.8 | 3.50 | 4.24 | 2.52 |
| 850 | Ag–Ag | 3.28 | 1.7 | 3.80 | 0.17 | 0.17 |
| 850 | Ag–K | 4.48 | 2.6 | 5.75 | 0.90 | 0.90 |
| 660 | Ag–Cl | 2.53 | 4.4 | 3.95 | 5.42 | 0.34 |
| 760 | Ag–Cl | 2.53 | 4.6 | 3.70 | 4.80 | 0.30 |
| 850 | Ag–Cl | 2.58 | 4.2 | 3.75 | 4.79 | 0.30 |
| 660 | K–Cl | 3.18 | 3.3 | 4.55 | 8.07 | 0.50 |
| 760 | K–Cl | 3.08 | 3.0 | 4.35 | 7.13 | 0.45 |
| 850 | K–Cl | 3.03 | 3.0 | 4.75 | 8.31 | 0.52 |
| 660 | Cl–Cl | 3.83 | 2.5 | 5.45 | 13.11 | 13.11 |
| 760 | Cl–Cl | 3.73 | 2.4 | 5.40 | 12.56 | 12.56 |
| 850 | Cl–Cl | 3.73 | 2.2 | 5.30 | 11.92 | 11.92 |

## Diffusion

The mean squared displacement of Na, in Å²:

| Time (ps) | 660 K | 760 K | 850 K |
| --- | --- | --- | --- |
| 0.1 | 0.42 | 0.49 | 0.55 |
| 0.2 | 0.80 | 0.99 | 1.12 |
| 0.3 | 1.06 | 1.36 | 1.59 |
| 0.4 | 1.26 | 1.67 | 1.99 |
| 0.7 | 1.77 | 2.47 | 3.13 |
| 1.2 | 2.49 | 3.66 | 4.90 |
| 1.9 | 3.49 | 5.29 | 7.23 |
| 3.1 | 5.20 | 8.10 | 11.19 |
| 5.0 | 7.69 | 12.12 | 17.74 |
| 7.5 | 10.64 | 17.81 | 26.14 |
| 10.0 | 13.26 | 23.59 | 33.64 |
| 12.5 | 15.43 | 29.20 | 41.15 |
| 15.0 | 17.52 | 34.33 | 49.99 |
| 17.5 | 20.43 | 40.20 | 58.90 |
| 20.0 | 23.12 | 45.78 | 67.90 |

The mean squared displacement of Cu, in Å²:

| Time (ps) | 660 K | 760 K | 850 K |
| --- | --- | --- | --- |
| 0.1 | 0.20 | 0.22 | 0.26 |
| 0.2 | 0.61 | 0.69 | 0.78 |
| 0.3 | 1.02 | 1.16 | 1.34 |
| 0.4 | 1.36 | 1.57 | 1.84 |
| 0.7 | 2.06 | 2.50 | 3.05 |
| 1.2 | 3.05 | 3.83 | 4.83 |
| 1.9 | 4.36 | 5.66 | 7.19 |
| 3.1 | 6.48 | 8.63 | 11.40 |
| 5.0 | 9.62 | 13.42 | 17.77 |
| 7.5 | 13.92 | 19.71 | 26.06 |
| 10.0 | 18.46 | 25.52 | 34.64 |
| 12.5 | 21.81 | 32.58 | 42.85 |
| 15.0 | 24.95 | 38.81 | 51.52 |
| 17.5 | 29.49 | 45.90 | 59.01 |
| 20.0 | 33.18 | 52.35 | 69.37 |

The mean squared displacement of Li, in Å²:

| Time (ps) | 660 K | 760 K | 850 K |
| --- | --- | --- | --- |
| 0.1 | 0.52 | 0.65 | 0.76 |
| 0.2 | 0.85 | 1.08 | 1.30 |
| 0.3 | 1.11 | 1.45 | 1.77 |
| 0.4 | 1.33 | 1.78 | 2.21 |
| 0.7 | 1.93 | 2.69 | 3.46 |
| 1.2 | 2.81 | 4.08 | 5.44 |
| 1.9 | 4.00 | 6.00 | 8.18 |
| 3.1 | 6.06 | 9.29 | 12.94 |
| 5.0 | 9.35 | 14.69 | 20.64 |
| 7.5 | 13.83 | 21.82 | 30.34 |
| 10.0 | 18.28 | 29.62 | 39.97 |
| 12.5 | 23.11 | 37.23 | 49.34 |
| 15.0 | 27.75 | 44.70 | 58.23 |
| 17.5 | 32.71 | 52.75 | 68.02 |
| 20.0 | 37.67 | 60.00 | 75.39 |

The mean squared displacement of Ag, in Å²:

| Time (ps) | 660 K | 760 K | 850 K |
| --- | --- | --- | --- |
| 0.1 | 0.13 | 0.15 | 0.16 |
| 0.2 | 0.44 | 0.49 | 0.54 |
| 0.3 | 0.82 | 0.92 | 1.02 |
| 0.4 | 1.20 | 1.36 | 1.52 |
| 0.7 | 2.07 | 2.51 | 2.92 |
| 1.2 | 2.91 | 3.94 | 4.83 |
| 1.9 | 4.08 | 5.85 | 7.50 |
| 3.1 | 5.97 | 9.15 | 12.24 |
| 5.0 | 8.76 | 13.83 | 19.61 |
| 7.5 | 12.38 | 20.30 | 29.73 |
| 10.0 | 16.19 | 28.19 | 41.42 |
| 12.5 | 19.94 | 34.86 | 53.88 |
| 15.0 | 24.01 | 42.73 | 65.94 |
| 17.5 | 29.25 | 50.25 | 78.79 |
| 20.0 | 34.60 | 59.91 | 89.16 |

The mean squared displacement of K, in Å²:

| Time (ps) | 660 K | 760 K | 850 K |
| --- | --- | --- | --- |
| 0.1 | 0.30 | 0.35 | 0.42 |
| 0.2 | 0.68 | 0.83 | 1.02 |
| 0.3 | 0.93 | 1.19 | 1.51 |
| 0.4 | 1.11 | 1.46 | 1.91 |
| 0.7 | 1.56 | 2.12 | 2.93 |
| 1.2 | 2.20 | 3.11 | 4.52 |
| 1.9 | 3.07 | 4.46 | 6.69 |
| 3.1 | 4.49 | 6.84 | 10.30 |
| 5.0 | 6.87 | 10.44 | 15.04 |
| 7.5 | 9.86 | 15.37 | 21.77 |
| 10.0 | 13.26 | 20.11 | 29.95 |
| 12.5 | 16.42 | 25.52 | 36.82 |
| 15.0 | 18.57 | 32.15 | 45.70 |
| 17.5 | 21.58 | 38.85 | 51.89 |
| 20.0 | 24.89 | 44.74 | 60.31 |

The mean squared displacement of Cl, in Å²:

| Time (ps) | 660 K | 760 K | 850 K |
| --- | --- | --- | --- |
| 0.1 | 0.27 | 0.32 | 0.36 |
| 0.2 | 0.53 | 0.65 | 0.75 |
| 0.3 | 0.69 | 0.88 | 1.05 |
| 0.4 | 0.81 | 1.08 | 1.31 |
| 0.7 | 1.10 | 1.56 | 2.00 |
| 1.2 | 1.47 | 2.24 | 3.06 |
| 1.9 | 1.99 | 3.19 | 4.51 |
| 3.1 | 2.83 | 4.81 | 7.07 |
| 5.0 | 4.18 | 7.42 | 11.29 |
| 7.5 | 5.94 | 11.11 | 16.81 |
| 10.0 | 7.81 | 14.96 | 22.35 |
| 12.5 | 9.79 | 18.50 | 27.81 |
| 15.0 | 11.77 | 22.31 | 33.19 |
| 17.5 | 13.77 | 25.45 | 39.07 |
| 20.0 | 15.92 | 29.31 | 44.75 |

D is a sixth of the slope between a tenth and four tenths of the run, with an error from resampling the atoms. The table has it in 10⁻⁵ cm²/s, which is a tenth of an Å²/ps.

| Element | 660 K | 760 K | 850 K |
| --- | --- | --- | --- |
| Na | 1.67 ± 0.26 | 3.73 ± 0.53 | 5.53 ± 0.87 |
| Cu | 2.58 ± 0.33 | 4.34 ± 0.51 | 5.66 ± 1.02 |
| Li | 3.15 ± 0.27 | 5.07 ± 0.41 | 6.14 ± 0.44 |
| Ag | 2.84 ± 0.71 | 5.06 ± 1.56 | 7.89 ± 1.07 |
| K | 1.97 ± 0.45 | 3.85 ± 0.65 | 5.04 ± 1.59 |
| Cl | 1.31 ± 0.08 | 2.42 ± 0.15 | 3.71 ± 0.22 |

## Ionic conductivity

If the ions moved independently with their nominal charges, σ would be Σ N q² D / (V kT), which is 16.02 S/cm when q is in e, D in Å²/ps, V in Å³ and kT in eV. At 660 K that is 16.02 × (20 × 1² × 0.1669 + 16 × 1² × 0.2578 + 76 × 1² × 0.3147 + 8 × 1² × 0.2835 + 8 × 1² × 0.1972 + 128 × 1² × 0.1305)/(6173 × 0.0569) = 2.37 S/cm. Ions that are bound in a complex move together and carry less. So the second value uses the growth of the squared total dipole, Σ q r, between 1 and 3 ps, in the place of 6 t Σ N q² D. Its error is from five blocks.

| T (K) | Independent (S/cm) | Dipole's growth over 6 t V (e²/Å ps) | Together (S/cm) |
| --- | --- | --- | --- |
| 660 | 2.37 ± 0.11 | 1.03e-2 ± 1.87e-3 | 2.89 ± 0.53 |
| 760 | 3.48 ± 0.16 | 1.39e-2 ± 2.80e-3 | 3.40 ± 0.69 |
| 850 | 4.17 ± 0.17 | 1.68e-2 ± 2.69e-3 | 3.68 ± 0.59 |

## Viscosity

The viscosity is V/kT times the integral of a shear stress's correlation with itself. Five independent shear stresses were followed, each in two halves of the run, and the error is the standard error of those ten. The table has the integral in mPa s against its upper limit.

| Limit (ps) | 660 K | 760 K | 850 K |
| --- | --- | --- | --- |
| 0.2 | 1.01 ± 0.07 | 0.91 ± 0.07 | 0.89 ± 0.04 |
| 0.4 | 1.51 ± 0.14 | 1.30 ± 0.12 | 1.21 ± 0.07 |
| 0.6 | 1.90 ± 0.19 | 1.50 ± 0.16 | 1.36 ± 0.10 |
| 0.8 | 2.21 ± 0.24 | 1.60 ± 0.20 | 1.46 ± 0.13 |
| 1.0 | 2.47 ± 0.30 | 1.64 ± 0.23 | 1.56 ± 0.15 |
| 1.2 | 2.69 ± 0.36 | 1.68 ± 0.25 | 1.59 ± 0.16 |
| 1.4 | 2.89 ± 0.43 | 1.68 ± 0.27 | 1.62 ± 0.19 |
| 1.6 | 3.06 ± 0.51 | 1.67 ± 0.29 | 1.72 ± 0.21 |
| 1.8 | 3.18 ± 0.56 | 1.70 ± 0.33 | 1.76 ± 0.22 |
| 2.0 | 3.24 ± 0.62 | 1.72 ± 0.36 | 1.76 ± 0.23 |
| 2.2 | 3.27 ± 0.67 | 1.74 ± 0.40 | 1.79 ± 0.26 |
| 2.4 | 3.35 ± 0.73 | 1.75 ± 0.45 | 1.83 ± 0.29 |
| 2.6 | 3.38 ± 0.76 | 1.76 ± 0.48 | 1.84 ± 0.30 |
| 2.8 | 3.35 ± 0.79 | 1.76 ± 0.50 | 1.84 ± 0.31 |
| 3.0 | 3.34 ± 0.83 | 1.78 ± 0.51 | 1.91 ± 0.33 |
| 3.2 | 3.33 ± 0.86 | 1.82 ± 0.54 | 1.97 ± 0.34 |
| 3.4 | 3.34 ± 0.89 | 1.87 ± 0.56 | 2.01 ± 0.35 |
| 3.6 | 3.35 ± 0.92 | 1.87 ± 0.58 | 2.06 ± 0.37 |
| 3.8 | 3.34 ± 0.94 | 1.84 ± 0.59 | 2.13 ± 0.40 |
| 4.0 | 3.38 ± 0.97 | 1.79 ± 0.59 | 2.20 ± 0.44 |

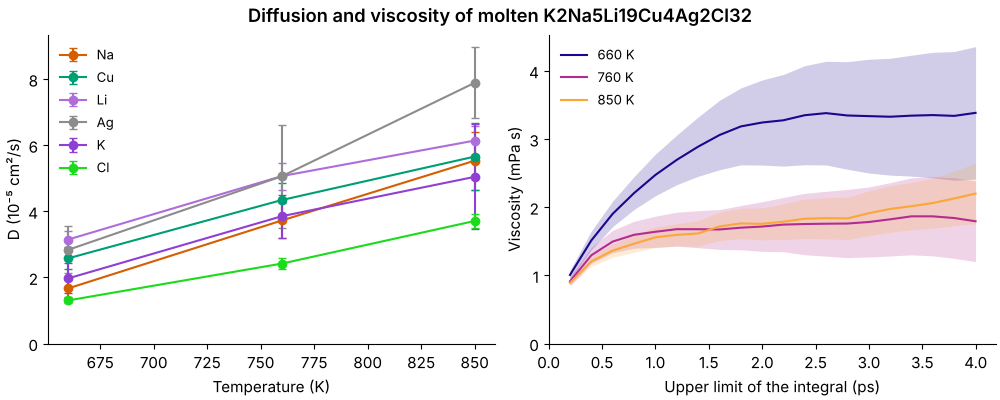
Each element's diffusion coefficient in molten K2Na5Li19Cu4Ag2Cl32 against temperature (left), and the Green–Kubo integral of its shear stress with its standard error (right). Its noise grows with the limit, so a viscosity is read from the first stretch that rises by under 15%, if there is one, and leaves out any later drift.

Noise grows with the limit, so the value taken is the mean over the first stretch, from 0.6, 1, 1.4 or 2 ps to twice that, in which the integral rises by under 15%. Half that stretch's change is added to its error in quadrature. Failing such a stretch the last is used, and gives only a lower limit if the rise is larger than the error. At 660 K it is 3.33 ± 0.82 mPa s, from 2 to 4 ps. At 760 K it is 1.60 ± 0.23 mPa s, from 0.6 to 1.2 ps. At 850 K it is 1.67 ± 0.22 mPa s, from 1 to 2 ps.
